# The electronic structure of Cs16ScGaFeCoH28, state by state (part 1 of 2)

The nominal charges in Cs16ScGaFeCoH28 are Cs +1, Sc +3, Ga +3, Fe +3, Co +3 and H -1. A search with a learned interatomic potential found its low states, of which a few were chosen to stand for the rest. The states were relaxed in DFT (VASP 6.6.1, r²SCAN+rVV10, PAW, a cutoff of 600 eV, no spin-orbit coupling and no U), keeping their symmetry. They were picked by the potential's energies, as the lowest states of the close polymorphs and of some unlike ones, with samples of the orderings, so some low states are left out. The relaxations used a coarser k-mesh than the final energies and bands. Spins started parallel, so other magnetic orders weren't tried here. A structure is given by its space group, its conventional cell in Å and degrees, and one atom of each site, with its Wyckoff position and fractional coordinates. Wave vectors and meshes refer to the primitive cell that was calculated, which isn't always the one printed. An atom's neighbours are those within 1.2 times the distance of its nearest, with each distance scaled by the two atoms' covalent radii, and any within the sum of those radii.

F1-1, one ordering of polymorph F1, has 48 atoms in the cell that was calculated.
Its relaxation, from the learned potential's structure, with the volume in Å³/atom, the pressure in GPa, the largest force in eV/Å and the energy in meV/atom above the last step's:
22.462 0.00 0.143 +0.54
22.914 -0.21 0.142 +0.73
22.516 -0.03 0.030 0.00
Relaxed:
P1; a 10.902, b 11.145, c 11.328, α 109.5, β 117.5, γ 97.7
Cs 0.357 0.389 0.672
Cs 0.018 0.342 0.253
Cs 0.917 0.589 0.522
Cs 0.953 0.598 0.021
Cs 0.355 0.697 0.327
Cs 0.660 0.613 0.147
Cs 0.671 0.628 0.691
Cs 0.436 0.360 0.254
Cs 0.044 0.358 0.768
Cs 0.374 0.816 0.052
Cs 0.068 0.982 0.045
Cs 0.589 0.161 0.906
Cs 0.746 0.979 0.661
Cs 0.718 0.147 0.320
Cs 0.330 0.783 0.668
Cs 0.046 0.953 0.374
Sc 0.434 0.083 0.434
Ga 0.172 0.061 0.794
Fe 0.697 0.882 0.008
Co 0.664 0.298 0.675
H 0.251 0.908 0.264
H 0.824 0.813 0.032
H 0.031 0.651 0.334
H 0.532 0.952 0.377
H 0.036 0.698 0.847
H 0.337 0.522 0.472
H 0.658 0.414 0.793
H 0.332 0.520 0.044
H 0.541 0.309 0.542
H 0.261 0.154 0.387
H 0.543 0.199 0.664
H 0.779 0.404 0.684
H 0.109 0.145 0.883
H 0.790 0.286 0.809
H 0.040 0.927 0.654
H 0.675 0.181 0.564
H 0.299 0.023 0.900
H 0.656 0.676 0.436
H 0.702 0.366 0.212
H 0.412 0.098 0.253
H 0.571 0.946 0.989
H 0.233 0.150 0.736
H 0.675 0.899 0.862
H 0.034 0.349 0.510
H 0.566 0.734 0.910
H 0.830 0.028 0.109
H 0.406 0.971 0.543
H 0.715 0.877 0.155
Cs has 5 to 9 H at 2.73–3.43 Å (uncounted ones from 3.29); Sc has 8 H at 2.02–2.25 Å; Ga has 4 H at 1.58–1.60 Å; Fe has 6 H at 1.60–1.64 Å; Co has 6 H at 1.54–1.57 Å.
By those neighbours, the Cs polyhedra share corners, edges and faces with one another and form a three-dimensional network; no two Sc share an anion; no two Ga share an anion; no two Fe share an anion; no two Co share an anion. All the bonds between cations and anions together form a three-dimensional network.

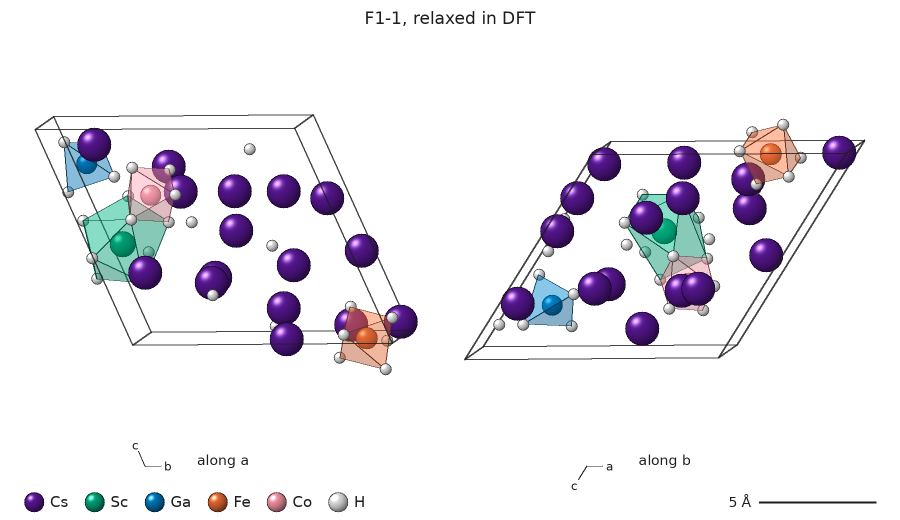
F1-1, relaxed in DFT, seen along a (left) and along b (right), with its conventional cell outlined. Polyhedra are drawn round Sc, Ga, Fe and Co, and the bonds of Cs are left out.

Volume 22.52 Å³/atom. Energy 0.0 meV/atom above DFT's lowest, where the learned potential had 0.0 above its own lowest of these.
On the final k-mesh, 3×3×3, the largest force is 0.027 eV/Å.
The gap is 1.26 eV, and direct to within 0.005 eV.
The valence top lies at k = (0.333, 0.333, 0.333) in the calculated cell's axes in the down spin, and is 96% Fe d. Its inverse masses along x, y and z are 0.00, 0.01 and 0.01 per electron mass.
The conduction bottom lies at k = (-0.333, 0.000, 0.333) in the calculated cell's axes in the up spin, and is 27% Cs d, 22% Co d, 17% Cs s, 12% Cs p and 8% Sc d. Its inverse masses along x, y and z are 0.24, 0.35 and 0.40 per electron mass.
The net moment's size is 1.00 μB for the 48 atoms, with Fe 1.12 in the atoms' spheres.
The relaxation and the bands in r²SCAN+rVV10 took 404.78 CPU core-hours.
The density of states per eV and atom, smeared by 0.1 eV, against the energy in eV from the valence top. An orbital's share counts only what lies in the atoms' spheres. Energies with no states are left out. Columns: total, H s, Sc d, Fe d, Co d, Cs d, up, down.
-6.4: 0.12 0.03 0.00 0.00 0.00 0.00 0.06 0.06
-6.2: 0.09 0.02 0.00 0.00 0.00 0.00 0.04 0.04
-5.6: 0.05 0.01 0.00 0.00 0.00 0.00 0.04 0.01
-5.4: 0.15 0.04 0.00 0.00 0.00 0.00 0.06 0.08
-5.2: 0.01 0.00 0.00 0.00 0.00 0.00 0.00 0.01
-4.8: 0.19 0.05 0.00 0.00 0.00 0.00 0.09 0.09
-4.6: 0.41 0.12 0.00 0.00 0.00 0.00 0.21 0.21
-4.4: 0.02 0.01 0.00 0.00 0.00 0.00 0.01 0.01
-4.2: 0.08 0.02 0.00 0.00 0.02 0.00 0.04 0.04
-4.0: 0.27 0.07 0.00 0.00 0.07 0.00 0.13 0.13
-3.8: 0.26 0.06 0.00 0.00 0.06 0.00 0.13 0.13
-3.6: 0.02 0.01 0.00 0.01 0.00 0.00 0.02 0.01
-3.4: 0.17 0.04 0.00 0.07 0.00 0.00 0.16 0.01
-3.2: 0.26 0.07 0.00 0.07 0.01 0.00 0.08 0.19
-3.0: 0.30 0.08 0.00 0.02 0.01 0.00 0.13 0.17
-2.8: 0.41 0.12 0.00 0.00 0.01 0.01 0.19 0.22
-2.6: 0.30 0.09 0.00 0.00 0.00 0.01 0.17 0.13
-2.4: 0.35 0.09 0.01 0.01 0.00 0.01 0.19 0.16
-2.2: 0.61 0.15 0.02 0.03 0.00 0.01 0.31 0.30
-2.0: 0.66 0.15 0.01 0.05 0.01 0.02 0.36 0.30
-1.8: 0.67 0.17 0.01 0.00 0.00 0.02 0.34 0.33
-1.6: 0.30 0.08 0.00 0.00 0.00 0.01 0.15 0.15
-1.4: 0.07 0.00 0.00 0.00 0.04 0.00 0.03 0.03
-1.2: 0.27 0.00 0.00 0.00 0.22 0.00 0.14 0.14
-1.0: 0.30 0.00 0.00 0.01 0.23 0.00 0.16 0.14
-0.8: 0.17 0.00 0.00 0.14 0.01 0.00 0.17 0.01
-0.6: 0.03 0.00 0.00 0.02 0.00 0.00 0.03 0.00
-0.2: 0.03 0.00 0.00 0.02 0.00 0.00 0.00 0.03
0.0: 0.16 0.00 0.00 0.13 0.00 0.00 0.00 0.16
0.2: 0.02 0.00 0.00 0.01 0.00 0.00 0.00 0.02
1.2: 0.07 0.00 0.00 0.00 0.01 0.01 0.04 0.04
1.4: 0.19 0.00 0.00 0.03 0.01 0.01 0.07 0.11
1.6: 0.29 0.00 0.01 0.05 0.01 0.03 0.13 0.16
1.8: 0.40 0.01 0.03 0.02 0.03 0.04 0.21 0.20
2.0: 0.47 0.01 0.03 0.02 0.03 0.06 0.25 0.23
2.2: 0.49 0.01 0.03 0.03 0.02 0.06 0.24 0.24
2.4: 0.43 0.01 0.02 0.02 0.01 0.06 0.21 0.22
2.6: 0.43 0.01 0.02 0.02 0.01 0.07 0.21 0.22
2.8: 0.55 0.01 0.03 0.01 0.00 0.10 0.27 0.28
3.0: 0.59 0.01 0.04 0.01 0.00 0.11 0.29 0.30
3.2: 0.62 0.01 0.06 0.01 0.01 0.13 0.31 0.31
3.4: 0.62 0.01 0.05 0.01 0.01 0.13 0.31 0.31
3.6: 0.63 0.01 0.03 0.01 0.01 0.15 0.32 0.32
3.8: 0.70 0.01 0.02 0.01 0.00 0.18 0.35 0.35
4.0: 0.71 0.01 0.02 0.01 0.00 0.19 0.35 0.35
4.2: 0.67 0.01 0.02 0.00 0.00 0.18 0.33 0.33
4.4: 0.68 0.01 0.02 0.00 0.00 0.19 0.34 0.34
4.6: 0.66 0.01 0.02 0.00 0.00 0.19 0.33 0.33
4.8: 0.68 0.01 0.02 0.01 0.00 0.19 0.34 0.34
5.0: 0.65 0.01 0.02 0.01 0.00 0.19 0.32 0.33

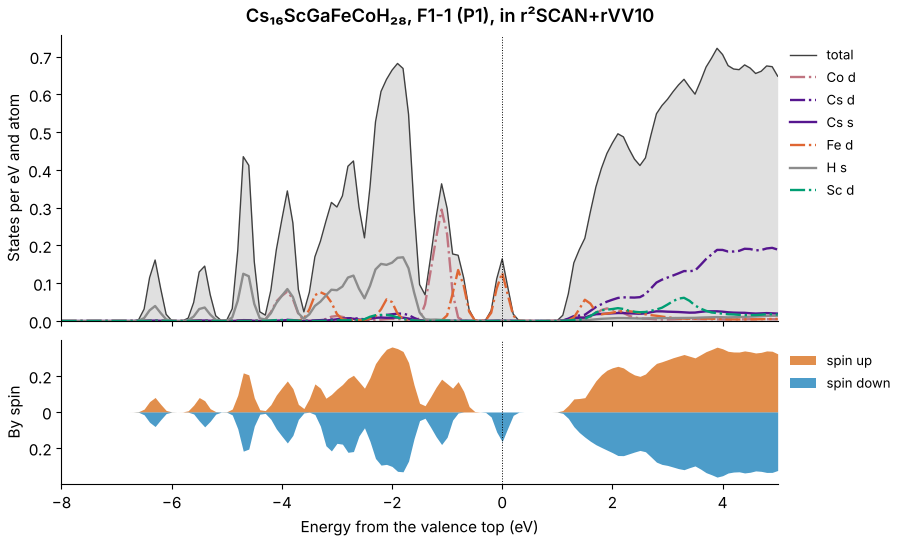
Density of states of F1-1, smeared by 0.1 eV. The gap on the k-mesh is 1.26 eV. The valence top has most weight on Fe d, and the conduction bottom on Cs d. No bands along a path were calculated for this cell of 48 atoms.

F1-2, an ordering of polymorph F1, has 48 atoms in the cell that was calculated.
Its relaxation, from the learned potential's structure, with the volume in Å³/atom, the pressure in GPa, the largest force in eV/Å and the energy in meV/atom above the last step's:
22.464 -0.01 0.156 +0.73
22.916 -0.24 0.165 +0.92
22.525 -0.03 0.087 +0.15
22.520 -0.01 0.076 +0.08
22.563 -0.06 0.045 +0.03
22.546 -0.08 0.052 +0.01
22.511 -0.04 0.015 0.00
Relaxed:
P1; a 10.848, b 11.190, c 11.279, α 109.2, β 117.4, γ 97.6
Cs 0.353 0.391 0.670
Cs 0.015 0.342 0.249
Cs 0.915 0.584 0.518
Cs 0.955 0.604 0.021
Cs 0.354 0.696 0.325
Cs 0.659 0.611 0.139
Cs 0.667 0.629 0.689
Cs 0.435 0.358 0.252
Cs 0.043 0.357 0.768
Cs 0.375 0.818 0.051
Cs 0.063 0.982 0.044
Cs 0.591 0.157 0.906
Cs 0.747 0.972 0.656
Cs 0.715 0.144 0.317
Cs 0.331 0.785 0.670
Cs 0.041 0.953 0.373
Sc 0.431 0.080 0.432
Ga 0.176 0.064 0.800
Fe 0.665 0.298 0.679
Co 0.696 0.881 0.007
H 0.248 0.907 0.264
H 0.816 0.811 0.024
H 0.030 0.652 0.334
H 0.529 0.950 0.374
H 0.037 0.701 0.843
H 0.332 0.522 0.471
H 0.663 0.421 0.798
H 0.331 0.521 0.041
H 0.540 0.306 0.536
H 0.258 0.152 0.388
H 0.529 0.201 0.660
H 0.778 0.410 0.686
H 0.108 0.146 0.885
H 0.795 0.287 0.822
H 0.049 0.929 0.662
H 0.665 0.172 0.561
H 0.307 0.032 0.910
H 0.656 0.675 0.431
H 0.700 0.364 0.208
H 0.408 0.096 0.251
H 0.577 0.947 0.994
H 0.235 0.154 0.739
H 0.679 0.893 0.864
H 0.029 0.340 0.505
H 0.571 0.738 0.909
H 0.820 0.024 0.107
H 0.409 0.968 0.544
H 0.712 0.878 0.149
Cs has 5 to 9 H at 2.77–3.62 Å (uncounted ones from 3.40); Sc has 8 H at 2.02–2.27 Å; Ga has 4 H at 1.58–1.60 Å; Fe has 6 H at 1.58–1.65 Å; Co has 6 H at 1.55–1.59 Å.
By those neighbours, the Cs polyhedra share corners, edges and faces with one another and form a three-dimensional network; no two Sc share an anion; no two Ga share an anion; no two Fe share an anion; no two Co share an anion. All the bonds between cations and anions together form a three-dimensional network.

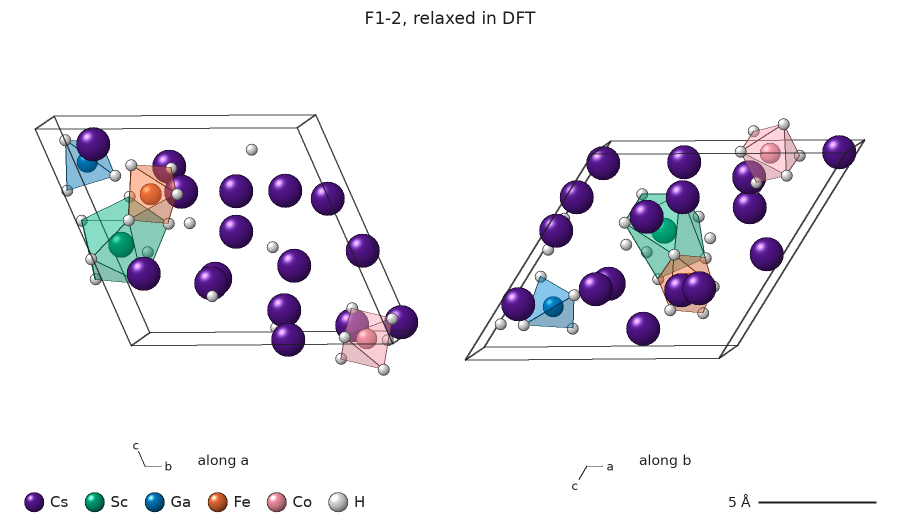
F1-2, relaxed in DFT, seen along a (left) and along b (right), with its conventional cell outlined. Polyhedra are drawn round Sc, Ga, Fe and Co, and the bonds of Cs are left out.

Volume 22.51 Å³/atom. Energy +1.4 meV/atom above DFT's lowest, where the learned potential had +1.9 above its own lowest of these.
On the final k-mesh, 3×3×3, the largest force is 0.020 eV/Å.
The gap is 1.46 eV, and direct to within 0.005 eV.
The valence top lies at k = (-0.333, 0.333, 0.000) in the calculated cell's axes in the down spin, and is 91% Fe d and 4% Co d. Its inverse masses along x, y and z are -0.01, 0.03 and 0.02 per electron mass.
The conduction bottom lies at k = (0.000, 0.000, 0.000) in the calculated cell's axes in the down spin, and is 90% Fe d and 3% Cs d. Its inverse masses along x, y and z are 0.21, 0.03 and 0.00 per electron mass.
The net moment's size is 1.00 μB for the 48 atoms, with Fe 1.10 in the atoms' spheres.
The relaxation and the bands in r²SCAN+rVV10 took 11102 s on 60 CPU cores (Intel(R) Xeon(R) Processor).
The density of states per eV and atom, smeared by 0.1 eV, against the energy in eV from the valence top. An orbital's share counts only what lies in the atoms' spheres. Energies with no states are left out. Columns: total, H s, Sc d, Fe d, Co d, Cs d, up, down.
-6.0: 0.01 0.00 0.00 0.00 0.00 0.00 0.01 0.00
-5.8: 0.14 0.03 0.00 0.00 0.00 0.00 0.08 0.06
-5.6: 0.06 0.01 0.00 0.00 0.00 0.00 0.02 0.04
-5.2: 0.06 0.01 0.00 0.00 0.00 0.00 0.03 0.03
-5.0: 0.14 0.04 0.00 0.00 0.00 0.00 0.07 0.07
-4.8: 0.01 0.00 0.00 0.00 0.00 0.00 0.00 0.00
-4.4: 0.05 0.01 0.00 0.00 0.00 0.00 0.02 0.02
-4.2: 0.46 0.13 0.00 0.00 0.00 0.00 0.23 0.23
-4.0: 0.12 0.04 0.00 0.00 0.00 0.00 0.06 0.06
-3.8: 0.07 0.02 0.00 0.02 0.00 0.00 0.06 0.01
-3.6: 0.23 0.06 0.00 0.06 0.00 0.00 0.13 0.10
-3.4: 0.26 0.06 0.00 0.05 0.00 0.00 0.11 0.15
-3.2: 0.07 0.02 0.00 0.02 0.00 0.00 0.01 0.06
-3.0: 0.01 0.00 0.00 0.00 0.00 0.00 0.01 0.01
-2.8: 0.28 0.07 0.00 0.01 0.08 0.00 0.15 0.13
-2.6: 0.41 0.10 0.00 0.01 0.08 0.00 0.21 0.20
-2.4: 0.28 0.08 0.00 0.02 0.00 0.00 0.14 0.14
-2.2: 0.20 0.05 0.00 0.02 0.00 0.00 0.11 0.09
-2.0: 0.51 0.13 0.01 0.03 0.00 0.01 0.27 0.24
-1.8: 0.53 0.14 0.01 0.02 0.00 0.01 0.27 0.26
-1.6: 0.59 0.15 0.02 0.01 0.00 0.02 0.31 0.29
-1.4: 0.67 0.17 0.01 0.01 0.00 0.02 0.34 0.34
-1.2: 0.50 0.13 0.00 0.00 0.00 0.01 0.25 0.25
-1.0: 0.11 0.02 0.00 0.02 0.00 0.00 0.07 0.04
-0.8: 0.13 0.00 0.00 0.10 0.00 0.00 0.13 0.00
-0.6: 0.04 0.00 0.00 0.03 0.00 0.00 0.04 0.00
-0.4: 0.01 0.00 0.00 0.00 0.01 0.00 0.00 0.00
-0.2: 0.37 0.00 0.00 0.04 0.26 0.00 0.15 0.21
0.0: 0.43 0.00 0.00 0.10 0.25 0.00 0.15 0.28
0.2: 0.02 0.00 0.00 0.01 0.01 0.00 0.00 0.01
1.4: 0.06 0.00 0.00 0.04 0.00 0.00 0.00 0.06
1.6: 0.06 0.00 0.00 0.03 0.00 0.00 0.02 0.04
1.8: 0.14 0.00 0.00 0.01 0.00 0.01 0.08 0.06
2.0: 0.18 0.00 0.01 0.01 0.00 0.02 0.09 0.09
2.2: 0.34 0.01 0.02 0.02 0.01 0.04 0.18 0.15
2.4: 0.42 0.01 0.02 0.03 0.02 0.05 0.22 0.20
2.6: 0.48 0.01 0.03 0.03 0.02 0.06 0.24 0.24
2.8: 0.47 0.01 0.03 0.02 0.03 0.06 0.21 0.26
3.0: 0.42 0.01 0.02 0.01 0.02 0.07 0.21 0.22
3.2: 0.51 0.01 0.03 0.01 0.01 0.09 0.25 0.25
3.4: 0.57 0.01 0.03 0.01 0.01 0.11 0.28 0.28
3.6: 0.61 0.01 0.05 0.01 0.01 0.12 0.30 0.31
3.8: 0.64 0.01 0.06 0.01 0.01 0.13 0.32 0.32
4.0: 0.60 0.01 0.04 0.01 0.00 0.14 0.30 0.30
4.2: 0.67 0.01 0.03 0.01 0.01 0.17 0.33 0.33
4.4: 0.73 0.01 0.02 0.01 0.00 0.19 0.37 0.37
4.6: 0.68 0.01 0.02 0.00 0.00 0.19 0.34 0.34
4.8: 0.67 0.01 0.02 0.01 0.00 0.19 0.33 0.33
5.0: 0.67 0.01 0.02 0.01 0.00 0.19 0.33 0.33
5.2: 0.65 0.01 0.02 0.01 0.00 0.19 0.33 0.33
5.4: 0.67 0.01 0.02 0.01 0.00 0.19 0.33 0.33

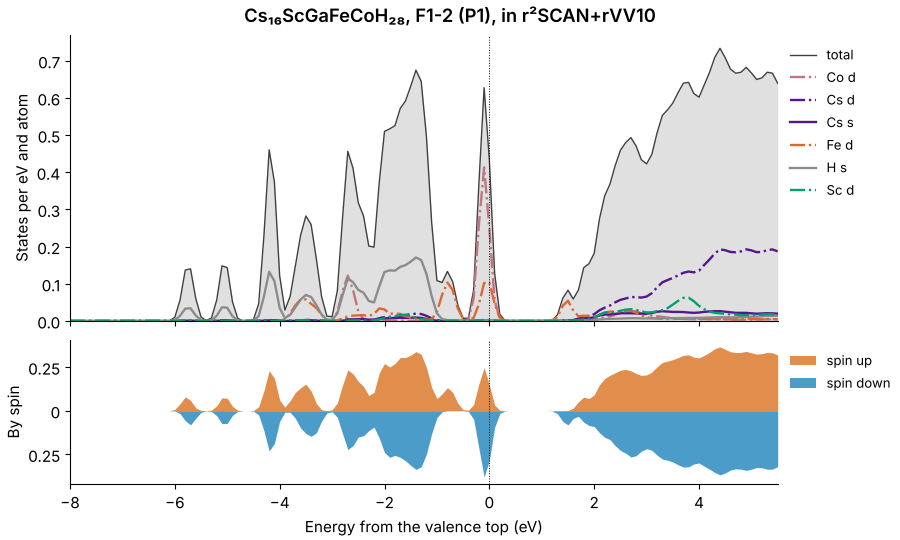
Density of states of F1-2, smeared by 0.1 eV. The gap on the k-mesh is 1.46 eV. The valence top has most weight on Fe d, and the conduction bottom on Fe d. No bands along a path were calculated for this cell of 48 atoms.

F1-SQS, a special quasirandom structure of polymorph F1, has 48 atoms in the cell that was calculated.
Relaxed:
P1; a 10.984, b 11.175, c 11.232, α 109.9, β 116.2, γ 99.2
Cs 0.350 0.373 0.650
Cs 0.025 0.353 0.240
Cs 0.917 0.589 0.524
Cs 0.965 0.578 0.026
Cs 0.399 0.746 0.398
Cs 0.637 0.597 0.124
Cs 0.671 0.612 0.697
Cs 0.417 0.354 0.237
Cs 0.074 0.362 0.781
Cs 0.383 0.831 0.076
Cs 0.050 0.975 0.039
Cs 0.581 0.152 0.897
Cs 0.812 0.956 0.662
Cs 0.706 0.171 0.305
Cs 0.320 0.773 0.697
Cs 0.029 0.985 0.404
Sc 0.666 0.245 0.633
Ga 0.692 0.880 0.020
Fe 0.206 0.078 0.833
Co 0.393 0.103 0.404
H 0.280 0.937 0.289
H 0.816 0.794 0.036
H 0.074 0.687 0.358
H 0.526 0.055 0.428
H 0.048 0.703 0.864
H 0.345 0.531 0.478
H 0.658 0.390 0.797
H 0.302 0.561 0.098
H 0.502 0.272 0.486
H 0.257 0.150 0.368
H 0.442 0.130 0.570
H 0.786 0.395 0.632
H 0.124 0.158 0.916
H 0.802 0.232 0.822
H 0.087 0.924 0.681
H 0.785 0.155 0.575
H 0.338 0.047 0.957
H 0.652 0.661 0.427
H 0.725 0.381 0.196
H 0.367 0.091 0.254
H 0.564 0.952 0.999
H 0.267 0.183 0.775
H 0.671 0.881 0.847
H 0.037 0.350 0.500
H 0.542 0.710 0.905
H 0.837 0.042 0.130
H 0.280 0.962 0.370
H 0.704 0.883 0.186
Cs has 5 to 9 H at 2.72–3.57 Å (uncounted ones from 3.32); Sc has 7 H at 1.97–2.24 Å; Ga has 6 H at 1.71–1.86 Å; Fe has 4 H at 1.69–1.71 Å; Co has 7 H at 1.53–1.73 Å.
By those neighbours, the Cs polyhedra share corners, edges and faces with one another and form a three-dimensional network; no two Sc share an anion; no two Ga share an anion; no two Fe share an anion; no two Co share an anion. All the bonds between cations and anions together form a three-dimensional network.
Volume 22.52 Å³/atom. Energy +56.3 meV/atom above DFT's lowest, where the learned potential had +56.7 above its own lowest of these.
On the final k-mesh, 3×3×3, the largest force is 0.028 eV/Å.
The gap is 0.38 eV, and the smallest direct one 1.12 eV.
The valence top lies at k = (-0.333, 0.333, 0.000) in the calculated cell's axes in the up spin, and is 65% Co d, 14% H s, 10% Sc d and 4% Cs d. Its inverse masses along x, y and z are 0.06, 0.17 and 0.30 per electron mass.
The conduction bottom lies at k = (0.333, 0.333, 0.000) in the calculated cell's axes in the down spin, and is 96% Fe d. Its inverse masses along x, y and z are 0.02, 0.04 and 0.04 per electron mass.
The net moment's size is 5.00 μB for the 48 atoms, with Sc 0.06, Fe 3.28 and Co 0.76 in the atoms' spheres.
The relaxation and the bands in r²SCAN+rVV10 took 215.58 CPU core-hours.

F2-1, one ordering of polymorph F2, has 48 atoms in the cell that was calculated.
Its relaxation, from the learned potential's structure, with the volume in Å³/atom, the pressure in GPa, the largest force in eV/Å and the energy in meV/atom above the last step's:
23.243 -0.02 0.141 +0.41
22.781 +0.22 0.137 +0.89
23.309 +0.03 0.029 0.00
23.480 -0.06 0.036 0.00
Relaxed:
P1; a 9.902, b 11.521, c 11.872, α 62.3, β 77.8, γ 70.4
Cs 0.235 0.504 0.337
Cs 0.334 0.318 0.098
Cs 0.183 0.718 0.901
Cs 0.305 0.086 0.657
Cs 0.629 0.637 0.860
Cs 0.827 0.430 0.654
Cs 0.912 0.846 0.329
Cs 0.722 0.235 0.152
Cs 0.186 0.026 0.321
Cs 0.357 0.855 0.091
Cs 0.210 0.566 0.660
Cs 0.591 0.150 0.886
Cs 0.853 0.927 0.659
Cs 0.524 0.744 0.471
Cs 0.903 0.347 0.331
Cs 0.793 0.751 0.084
Sc 0.079 0.237 0.931
Ga 0.564 0.332 0.515
Fe 0.981 0.027 0.983
Co 0.978 0.448 0.988
H 0.051 0.867 0.060
H 0.040 0.490 0.067
H 0.533 0.981 0.199
H 0.580 0.482 0.440
H 0.232 0.855 0.619
H 0.131 0.051 0.902
H 0.409 0.562 0.091
H 0.560 0.276 0.416
H 0.575 0.914 0.850
H 0.901 0.187 0.910
H 0.906 0.413 0.907
H 0.831 0.010 0.055
H 0.876 0.079 0.384
H 0.771 0.732 0.595
H 0.017 0.295 0.089
H 0.029 0.066 0.080
H 0.422 0.329 0.606
H 0.246 0.738 0.375
H 0.121 0.313 0.743
H 0.125 0.416 0.916
H 0.277 0.158 0.983
H 0.497 0.470 0.796
H 0.701 0.239 0.598
H 0.944 0.599 0.891
H 0.935 0.983 0.890
H 0.833 0.482 0.060
H 0.884 0.587 0.365
H 0.216 0.237 0.383
Cs has 5 to 9 H at 2.82–3.58 Å (uncounted ones from 3.44); Sc has 8 H at 1.96–2.20 Å; Ga has 4 H at 1.58–1.59 Å; Fe has 6 H at 1.57–1.62 Å; Co has 6 H at 1.53–1.57 Å.
By those neighbours, the Cs polyhedra share corners, edges and faces with one another and form a three-dimensional network; no two Sc share an anion; no two Ga share an anion; no two Fe share an anion; no two Co share an anion. All the bonds between cations and anions together form a three-dimensional network.

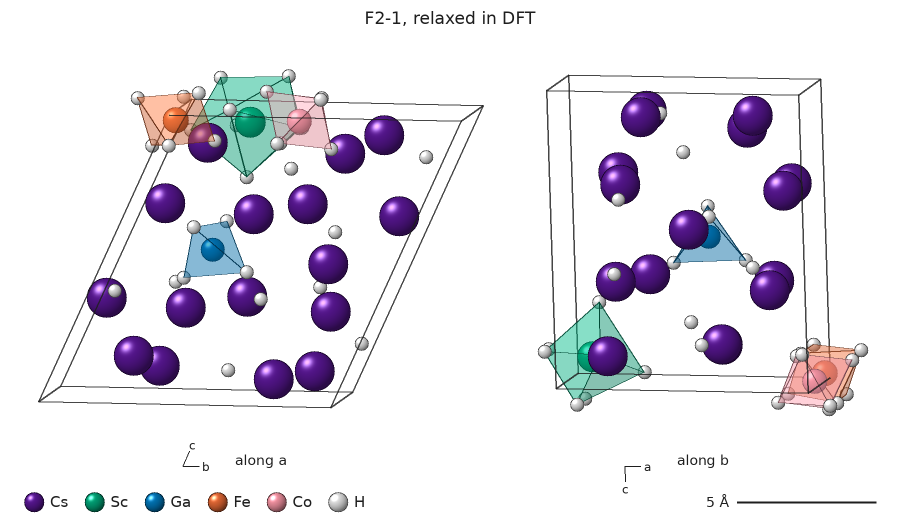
F2-1, relaxed in DFT, seen along a (left) and along b (right), with its conventional cell outlined. Polyhedra are drawn round Sc, Ga, Fe and Co, and the bonds of Cs are left out.

Volume 23.48 Å³/atom. Energy +1.2 meV/atom above DFT's lowest, where the learned potential had +0.8 above its own lowest of these.
On the final k-mesh, 3×3×2, the largest force is 0.037 eV/Å.
The gap is 1.49 eV, and direct to within 0.005 eV.
The valence top lies at k = (0.000, 0.000, 0.000) in the calculated cell's axes in the down spin, and is 94% Fe d. Its inverse masses along x, y and z are 0.04, 0.02 and 0.00 per electron mass.
The conduction bottom lies at k = (0.000, 0.000, 0.500) in the calculated cell's axes in the down spin, and is 88% Fe d and 5% Sc d. Its inverse masses along x, y and z are 0.06, 0.01 and 0.10 per electron mass.
The net moment's size is 1.00 μB for the 48 atoms, with Fe 1.11 in the atoms' spheres.
The relaxation and the bands in r²SCAN+rVV10 took 139.22 CPU core-hours.
The bands nearest the valence top, in eV from it, for the up spin:
Γ: -0.91 -0.90 -0.89 -0.75 -0.73 -0.69 -0.68 -0.66 2.02 2.08 2.49 2.52 2.58 2.65 2.73 2.81
X: -0.92 -0.89 -0.87 -0.76 -0.74 -0.69 -0.67 -0.66 2.00 2.13 2.38 2.53 2.56 2.65 2.83 2.86
Y: -0.96 -0.91 -0.86 -0.75 -0.73 -0.68 -0.66 -0.63 2.01 2.06 2.40 2.46 2.54 2.67 2.78 2.86
Z: -0.98 -0.93 -0.92 -0.88 -0.80 -0.74 -0.69 -0.67 2.08 2.18 2.29 2.36 2.52 2.71 2.79 2.90
R: -0.98 -0.94 -0.92 -0.90 -0.81 -0.74 -0.69 -0.67 2.04 2.20 2.33 2.45 2.52 2.68 2.81 2.88
T: -0.97 -0.93 -0.91 -0.88 -0.80 -0.73 -0.69 -0.67 2.07 2.17 2.26 2.42 2.52 2.77 2.83 2.92
U: -0.94 -0.93 -0.91 -0.90 -0.80 -0.74 -0.69 -0.67 2.09 2.18 2.32 2.39 2.49 2.76 2.80 2.85
V: -0.94 -0.90 -0.88 -0.76 -0.70 -0.68 -0.67 -0.64 2.03 2.08 2.45 2.46 2.54 2.57 2.67 2.75
0.2 of the way from Γ to X: -0.92 -0.91 -0.88 -0.75 -0.73 -0.69 -0.68 -0.66 2.02 2.08 2.47 2.52 2.59 2.65 2.74 2.82
0.4 of the way from Γ to X: -0.92 -0.91 -0.87 -0.75 -0.74 -0.69 -0.67 -0.66 2.02 2.09 2.44 2.52 2.59 2.66 2.77 2.85
0.6 of the way from Γ to X: -0.92 -0.91 -0.86 -0.76 -0.74 -0.69 -0.67 -0.66 2.01 2.11 2.41 2.52 2.58 2.66 2.79 2.88
0.8 of the way from Γ to X: -0.92 -0.90 -0.87 -0.76 -0.74 -0.69 -0.67 -0.66 2.00 2.12 2.38 2.53 2.57 2.66 2.82 2.88
0.2 of the way from Y to Γ: -0.96 -0.91 -0.86 -0.75 -0.73 -0.68 -0.66 -0.63 2.01 2.06 2.40 2.46 2.55 2.67 2.77 2.86
0.4 of the way from Y to Γ: -0.96 -0.91 -0.87 -0.75 -0.73 -0.68 -0.67 -0.64 2.01 2.06 2.42 2.47 2.56 2.68 2.75 2.85
0.6 of the way from Y to Γ: -0.94 -0.91 -0.88 -0.75 -0.72 -0.68 -0.68 -0.66 2.02 2.07 2.45 2.48 2.58 2.68 2.73 2.83
0.8 of the way from Y to Γ: -0.92 -0.91 -0.89 -0.74 -0.73 -0.69 -0.68 -0.66 2.02 2.07 2.48 2.50 2.58 2.66 2.73 2.81
0.2 of the way from Γ to Z: -0.93 -0.91 -0.89 -0.75 -0.74 -0.70 -0.68 -0.66 2.03 2.08 2.46 2.52 2.58 2.66 2.73 2.81
0.4 of the way from Γ to Z: -0.95 -0.91 -0.90 -0.78 -0.74 -0.72 -0.68 -0.66 2.05 2.08 2.41 2.50 2.56 2.68 2.73 2.83
0.6 of the way from Γ to Z: -0.94 -0.92 -0.90 -0.83 -0.77 -0.73 -0.69 -0.67 2.07 2.10 2.36 2.45 2.54 2.70 2.75 2.85
0.8 of the way from Γ to Z: -0.95 -0.94 -0.91 -0.88 -0.79 -0.74 -0.69 -0.67 2.08 2.15 2.32 2.39 2.52 2.71 2.78 2.88
0.2 of the way from R to Γ: -0.95 -0.94 -0.91 -0.88 -0.81 -0.74 -0.69 -0.67 2.04 2.17 2.36 2.46 2.51 2.69 2.80 2.87
0.4 of the way from R to Γ: -0.94 -0.91 -0.90 -0.83 -0.79 -0.74 -0.69 -0.67 2.04 2.12 2.40 2.49 2.52 2.70 2.77 2.85
0.6 of the way from R to Γ: -0.95 -0.91 -0.88 -0.79 -0.75 -0.74 -0.69 -0.67 2.04 2.08 2.45 2.50 2.56 2.69 2.74 2.83
0.8 of the way from R to Γ: -0.93 -0.91 -0.89 -0.75 -0.74 -0.70 -0.68 -0.66 2.03 2.08 2.48 2.51 2.58 2.66 2.73 2.81
0.2 of the way from Γ to T: -0.92 -0.91 -0.90 -0.75 -0.74 -0.70 -0.68 -0.66 2.03 2.08 2.47 2.51 2.57 2.67 2.74 2.81
0.4 of the way from Γ to T: -0.94 -0.92 -0.90 -0.78 -0.74 -0.73 -0.69 -0.67 2.06 2.08 2.41 2.50 2.54 2.72 2.76 2.83
0.6 of the way from Γ to T: -0.95 -0.93 -0.91 -0.82 -0.77 -0.73 -0.69 -0.67 2.08 2.10 2.35 2.47 2.52 2.76 2.79 2.85
0.8 of the way from Γ to T: -0.95 -0.94 -0.91 -0.86 -0.80 -0.73 -0.69 -0.67 2.07 2.14 2.30 2.43 2.52 2.78 2.82 2.90
0.2 of the way from U to Γ: -0.94 -0.92 -0.90 -0.89 -0.80 -0.74 -0.69 -0.67 2.08 2.16 2.34 2.40 2.50 2.75 2.79 2.88
0.4 of the way from U to Γ: -0.95 -0.92 -0.90 -0.83 -0.78 -0.74 -0.69 -0.67 2.07 2.12 2.38 2.43 2.53 2.74 2.77 2.90
0.6 of the way from U to Γ: -0.95 -0.92 -0.90 -0.78 -0.75 -0.73 -0.69 -0.67 2.05 2.09 2.43 2.46 2.56 2.71 2.75 2.86
0.8 of the way from U to Γ: -0.92 -0.91 -0.89 -0.75 -0.74 -0.70 -0.68 -0.66 2.03 2.08 2.47 2.50 2.58 2.66 2.74 2.82
0.2 of the way from Γ to V: -0.94 -0.91 -0.87 -0.75 -0.73 -0.69 -0.68 -0.66 2.02 2.08 2.47 2.53 2.59 2.65 2.72 2.82
0.4 of the way from Γ to V: -0.95 -0.91 -0.86 -0.75 -0.73 -0.69 -0.67 -0.65 2.00 2.08 2.44 2.53 2.58 2.62 2.71 2.84
0.6 of the way from Γ to V: -0.94 -0.90 -0.86 -0.75 -0.72 -0.69 -0.67 -0.64 2.01 2.08 2.42 2.52 2.55 2.59 2.71 2.84
0.8 of the way from Γ to V: -0.94 -0.90 -0.87 -0.75 -0.71 -0.68 -0.67 -0.64 2.02 2.08 2.42 2.49 2.54 2.57 2.70 2.77
The bands nearest the valence top, in eV from it, for the down spin:
Γ: -0.91 -0.90 -0.74 -0.70 -0.69 -0.66 -0.14 0.01 1.51 2.11 2.17 2.49 2.62 2.71 2.74 2.79
X: -0.90 -0.88 -0.75 -0.70 -0.67 -0.66 -0.15 0.00 1.52 2.13 2.15 2.43 2.56 2.69 2.80 2.84
Y: -0.94 -0.86 -0.75 -0.69 -0.66 -0.63 -0.14 0.00 1.50 2.10 2.14 2.46 2.51 2.69 2.74 2.83
Z: -0.97 -0.93 -0.89 -0.80 -0.70 -0.67 -0.14 0.00 1.50 2.10 2.32 2.37 2.46 2.66 2.77 2.84
R: -0.98 -0.92 -0.90 -0.81 -0.70 -0.67 -0.14 0.00 1.52 2.12 2.27 2.44 2.54 2.65 2.70 2.83
T: -0.97 -0.93 -0.88 -0.80 -0.70 -0.67 -0.14 0.00 1.51 2.12 2.27 2.39 2.54 2.58 2.79 2.92
U: -0.93 -0.92 -0.90 -0.81 -0.70 -0.67 -0.15 0.00 1.51 2.11 2.31 2.38 2.51 2.64 2.77 2.83
V: -0.92 -0.88 -0.70 -0.70 -0.67 -0.64 -0.15 0.00 1.51 2.09 2.17 2.45 2.57 2.61 2.67 2.74
0.2 of the way from Γ to X: -0.92 -0.89 -0.74 -0.70 -0.68 -0.66 -0.14 0.00 1.51 2.11 2.17 2.49 2.61 2.71 2.75 2.79
0.4 of the way from Γ to X: -0.92 -0.87 -0.75 -0.70 -0.68 -0.66 -0.14 0.00 1.52 2.11 2.16 2.48 2.58 2.71 2.76 2.81
0.6 of the way from Γ to X: -0.91 -0.87 -0.75 -0.70 -0.67 -0.66 -0.15 0.00 1.52 2.12 2.16 2.46 2.57 2.70 2.78 2.82
0.8 of the way from Γ to X: -0.90 -0.87 -0.75 -0.70 -0.67 -0.66 -0.15 0.00 1.52 2.13 2.15 2.44 2.56 2.69 2.79 2.83
0.2 of the way from Y to Γ: -0.94 -0.86 -0.74 -0.69 -0.67 -0.64 -0.14 0.00 1.50 2.10 2.14 2.46 2.52 2.70 2.75 2.82
0.4 of the way from Y to Γ: -0.94 -0.87 -0.74 -0.69 -0.67 -0.65 -0.14 0.01 1.50 2.10 2.15 2.47 2.54 2.70 2.75 2.81
0.6 of the way from Y to Γ: -0.94 -0.88 -0.73 -0.70 -0.68 -0.66 -0.14 0.01 1.51 2.10 2.16 2.48 2.57 2.71 2.75 2.80
0.8 of the way from Y to Γ: -0.92 -0.89 -0.73 -0.70 -0.69 -0.66 -0.14 0.01 1.51 2.11 2.17 2.49 2.60 2.71 2.75 2.79
0.2 of the way from Γ to Z: -0.93 -0.90 -0.75 -0.71 -0.69 -0.66 -0.14 0.01 1.51 2.11 2.18 2.48 2.63 2.69 2.74 2.79
0.4 of the way from Γ to Z: -0.93 -0.90 -0.79 -0.73 -0.70 -0.67 -0.14 0.00 1.51 2.11 2.20 2.45 2.62 2.67 2.74 2.80
0.6 of the way from Γ to Z: -0.93 -0.91 -0.84 -0.77 -0.70 -0.67 -0.14 0.00 1.50 2.11 2.24 2.41 2.57 2.67 2.76 2.81
0.8 of the way from Γ to Z: -0.95 -0.92 -0.88 -0.79 -0.70 -0.67 -0.14 0.00 1.50 2.10 2.29 2.38 2.50 2.66 2.77 2.83
0.2 of the way from R to Γ: -0.95 -0.92 -0.88 -0.81 -0.70 -0.67 -0.14 0.00 1.52 2.12 2.25 2.45 2.56 2.64 2.71 2.82
0.4 of the way from R to Γ: -0.93 -0.91 -0.84 -0.78 -0.70 -0.67 -0.14 0.00 1.52 2.11 2.21 2.47 2.59 2.66 2.73 2.79
0.6 of the way from R to Γ: -0.93 -0.89 -0.79 -0.74 -0.70 -0.67 -0.14 0.00 1.51 2.11 2.19 2.48 2.61 2.71 2.72 2.78
0.8 of the way from R to Γ: -0.93 -0.89 -0.75 -0.71 -0.69 -0.67 -0.14 0.00 1.51 2.11 2.17 2.49 2.62 2.70 2.74 2.79
0.2 of the way from Γ to T: -0.92 -0.90 -0.75 -0.70 -0.69 -0.66 -0.14 0.00 1.51 2.11 2.18 2.49 2.60 2.73 2.74 2.79
0.4 of the way from Γ to T: -0.93 -0.91 -0.78 -0.73 -0.70 -0.67 -0.14 0.00 1.51 2.12 2.20 2.47 2.57 2.69 2.77 2.81
0.6 of the way from Γ to T: -0.93 -0.92 -0.82 -0.77 -0.70 -0.67 -0.14 0.00 1.51 2.12 2.23 2.44 2.56 2.63 2.79 2.86
0.8 of the way from Γ to T: -0.95 -0.93 -0.87 -0.79 -0.70 -0.67 -0.14 0.00 1.51 2.12 2.26 2.41 2.55 2.59 2.79 2.91
0.2 of the way from U to Γ: -0.93 -0.91 -0.89 -0.80 -0.70 -0.67 -0.14 0.00 1.51 2.11 2.29 2.39 2.52 2.65 2.78 2.82
0.4 of the way from U to Γ: -0.93 -0.91 -0.83 -0.78 -0.70 -0.67 -0.14 0.00 1.51 2.11 2.25 2.41 2.56 2.68 2.78 2.80
0.6 of the way from U to Γ: -0.93 -0.91 -0.78 -0.74 -0.70 -0.67 -0.14 0.00 1.51 2.11 2.21 2.45 2.60 2.69 2.76 2.79
0.8 of the way from U to Γ: -0.92 -0.90 -0.75 -0.71 -0.70 -0.67 -0.14 0.00 1.51 2.11 2.18 2.48 2.62 2.69 2.75 2.79
0.2 of the way from Γ to V: -0.93 -0.88 -0.74 -0.70 -0.68 -0.66 -0.14 0.00 1.51 2.11 2.16 2.49 2.62 2.70 2.73 2.80
0.4 of the way from Γ to V: -0.93 -0.86 -0.74 -0.70 -0.67 -0.66 -0.14 0.00 1.51 2.11 2.14 2.48 2.60 2.67 2.72 2.81
0.6 of the way from Γ to V: -0.92 -0.86 -0.73 -0.70 -0.67 -0.65 -0.15 0.00 1.51 2.11 2.15 2.46 2.57 2.63 2.72 2.82
0.8 of the way from Γ to V: -0.92 -0.87 -0.71 -0.70 -0.67 -0.64 -0.15 0.00 1.51 2.10 2.16 2.46 2.56 2.61 2.70 2.77
The density of states per eV and atom, smeared by 0.1 eV, against the energy in eV from the valence top. An orbital's share counts only what lies in the atoms' spheres. Energies with no states are left out. Columns: total, H s, Sc d, Fe d, Co d, Ga s, Cs d, up, down.
-8.0: 0.06 0.01 0.00 0.00 0.00 0.02 0.00 0.03 0.03
-7.8: 0.15 0.02 0.00 0.00 0.00 0.05 0.00 0.07 0.07
-7.6: 0.01 0.00 0.00 0.00 0.00 0.00 0.00 0.00 0.00
-6.2: 0.04 0.01 0.00 0.00 0.00 0.00 0.00 0.02 0.02
-6.0: 0.16 0.04 0.00 0.00 0.00 0.00 0.00 0.08 0.08
-5.8: 0.03 0.01 0.00 0.00 0.00 0.00 0.00 0.01 0.01
-5.6: 0.14 0.04 0.00 0.00 0.00 0.00 0.00 0.08 0.06
-5.4: 0.06 0.01 0.00 0.00 0.00 0.00 0.00 0.02 0.04
-4.0: 0.01 0.00 0.00 0.00 0.00 0.00 0.00 0.01 0.00
-3.8: 0.28 0.08 0.00 0.02 0.03 0.00 0.00 0.16 0.12
-3.6: 0.70 0.19 0.00 0.05 0.07 0.00 0.00 0.37 0.33
-3.4: 0.49 0.13 0.01 0.05 0.05 0.00 0.00 0.23 0.26
-3.2: 0.17 0.05 0.00 0.02 0.01 0.00 0.00 0.06 0.12
-3.0: 0.01 0.00 0.00 0.00 0.00 0.00 0.00 0.00 0.00
-2.8: 0.02 0.01 0.00 0.00 0.00 0.00 0.00 0.01 0.01
-2.6: 0.33 0.09 0.00 0.01 0.01 0.00 0.00 0.16 0.17
-2.4: 0.45 0.13 0.00 0.01 0.01 0.00 0.01 0.23 0.21
-2.2: 0.36 0.10 0.01 0.02 0.00 0.00 0.00 0.19 0.17
-2.0: 0.37 0.09 0.02 0.06 0.00 0.00 0.00 0.21 0.16
-1.8: 0.04 0.01 0.00 0.01 0.00 0.00 0.00 0.03 0.01
-1.6: 0.08 0.02 0.00 0.00 0.00 0.00 0.00 0.04 0.04
-1.4: 0.31 0.07 0.00 0.00 0.00 0.00 0.01 0.16 0.16
-1.2: 0.59 0.14 0.00 0.00 0.01 0.00 0.02 0.30 0.29
-1.0: 0.78 0.15 0.00 0.06 0.11 0.00 0.02 0.42 0.36
-0.8: 0.76 0.11 0.00 0.09 0.20 0.00 0.01 0.43 0.33
-0.6: 0.36 0.03 0.00 0.03 0.19 0.00 0.00 0.20 0.16
-0.4: 0.01 0.00 0.00 0.00 0.01 0.00 0.00 0.01 0.01
-0.2: 0.08 0.00 0.00 0.06 0.00 0.00 0.00 0.00 0.08
0.0: 0.11 0.00 0.00 0.08 0.00 0.00 0.00 0.00 0.11
0.2: 0.01 0.00 0.00 0.01 0.00 0.00 0.00 0.00 0.01
1.4: 0.05 0.00 0.00 0.03 0.00 0.00 0.00 0.00 0.05
1.6: 0.05 0.00 0.00 0.04 0.00 0.00 0.00 0.00 0.05
1.8: 0.01 0.00 0.00 0.00 0.00 0.00 0.00 0.01 0.00
2.0: 0.18 0.00 0.03 0.02 0.02 0.00 0.01 0.12 0.06
2.2: 0.25 0.01 0.03 0.03 0.04 0.00 0.02 0.11 0.14
2.4: 0.32 0.01 0.04 0.03 0.04 0.00 0.03 0.18 0.13
2.6: 0.38 0.01 0.04 0.03 0.02 0.00 0.04 0.18 0.20
2.8: 0.43 0.01 0.03 0.02 0.01 0.00 0.05 0.19 0.23
3.0: 0.34 0.00 0.02 0.01 0.00 0.00 0.04 0.16 0.18
3.2: 0.48 0.01 0.03 0.01 0.00 0.00 0.08 0.24 0.24
3.4: 0.56 0.01 0.04 0.01 0.00 0.00 0.10 0.28 0.28
3.6: 0.61 0.01 0.05 0.01 0.00 0.01 0.11 0.31 0.31
3.8: 0.66 0.01 0.04 0.01 0.00 0.01 0.13 0.33 0.33
4.0: 0.66 0.01 0.03 0.01 0.00 0.01 0.15 0.33 0.33
4.2: 0.71 0.01 0.03 0.01 0.00 0.01 0.17 0.36 0.36
4.4: 0.65 0.01 0.02 0.00 0.00 0.01 0.16 0.33 0.33
4.6: 0.65 0.01 0.02 0.00 0.00 0.01 0.16 0.33 0.32
4.8: 0.68 0.01 0.02 0.00 0.00 0.01 0.18 0.34 0.34
5.0: 0.68 0.01 0.02 0.01 0.01 0.00 0.18 0.34 0.34
5.2: 0.66 0.01 0.02 0.01 0.01 0.00 0.18 0.33 0.33
5.4: 0.70 0.02 0.01 0.00 0.00 0.01 0.19 0.35 0.35
5.6: 0.66 0.01 0.01 0.00 0.00 0.00 0.19 0.33 0.33
5.8: 0.63 0.01 0.01 0.00 0.00 0.01 0.18 0.32 0.32
6.0: 0.73 0.02 0.02 0.01 0.00 0.01 0.21 0.36 0.36
6.2: 0.71 0.02 0.02 0.01 0.01 0.01 0.21 0.36 0.36
6.4: 0.74 0.02 0.01 0.01 0.01 0.01 0.22 0.37 0.37
6.6: 0.74 0.02 0.01 0.01 0.01 0.01 0.23 0.37 0.37
6.8: 0.76 0.02 0.01 0.01 0.01 0.01 0.24 0.38 0.38
7.0: 0.74 0.02 0.01 0.01 0.00 0.01 0.24 0.37 0.37
7.2: 0.71 0.02 0.01 0.00 0.00 0.01 0.24 0.35 0.35
7.4: 0.76 0.03 0.01 0.00 0.00 0.02 0.26 0.38 0.38
7.6: 0.74 0.03 0.01 0.00 0.00 0.02 0.26 0.37 0.37
7.8: 0.70 0.03 0.01 0.00 0.00 0.03 0.24 0.35 0.35
8.0: 0.69 0.03 0.01 0.00 0.00 0.04 0.24 0.34 0.34
8.2: 0.68 0.03 0.01 0.00 0.00 0.05 0.24 0.34 0.34
8.4: 0.69 0.03 0.01 0.00 0.00 0.07 0.23 0.34 0.34
8.6: 0.67 0.02 0.00 0.00 0.00 0.07 0.22 0.34 0.34
8.8: 0.65 0.02 0.00 0.00 0.00 0.09 0.21 0.33 0.32

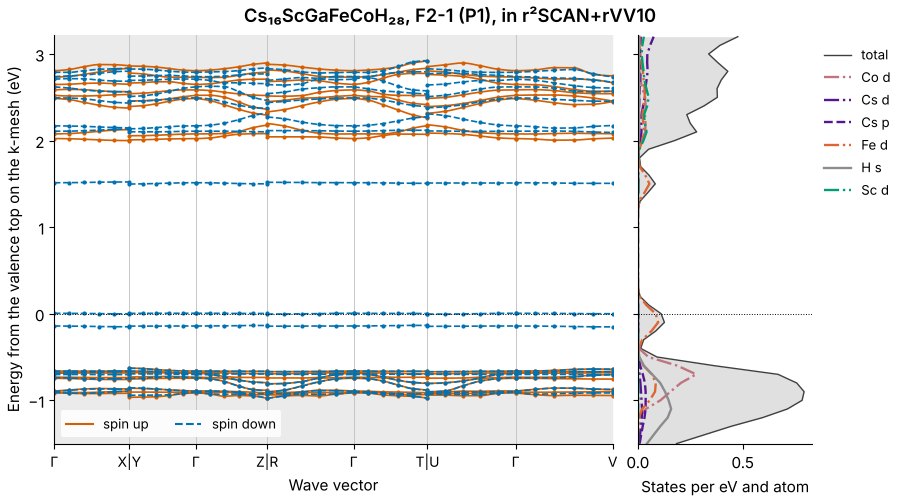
Bands and density of states of F2-1, in its cell of 48 atoms. The gap is 1.49 eV and direct to within 0.005 eV. The valence top lies at Γ with most weight on Fe d, and the conduction bottom at k = (0.00, 0.00, 0.50) in the calculated cell's axes with most on Fe d. Dots are calculated levels and lines join them in order of energy; only 16 bands round the valence top were kept for each spin, and any others lie in the grey areas.

F2-2, an ordering of polymorph F2, has 48 atoms in the cell that was calculated.
Its relaxation, from the learned potential's structure, with the volume in Å³/atom, the pressure in GPa, the largest force in eV/Å and the energy in meV/atom above the last step's:
23.301 -0.03 0.149 +0.51
22.838 +0.21 0.146 +0.95
23.342 +0.50 0.035 +0.05
23.826 -0.23 0.327 +1.89
23.563 -0.17 0.071 +0.13
23.342 -0.04 0.031 +0.05
22.878 +0.20 0.048 +0.42
23.346 -0.03 0.040 0.00
Relaxed:
P1; a 9.871, b 11.500, c 11.843, α 62.3, β 77.7, γ 70.7
Cs 0.237 0.503 0.339
Cs 0.333 0.325 0.092
Cs 0.176 0.728 0.900
Cs 0.305 0.086 0.657
Cs 0.625 0.636 0.861
Cs 0.825 0.431 0.655
Cs 0.923 0.841 0.332
Cs 0.721 0.225 0.158
Cs 0.190 0.027 0.320
Cs 0.353 0.858 0.089
Cs 0.219 0.564 0.661
Cs 0.595 0.148 0.888
Cs 0.851 0.926 0.661
Cs 0.528 0.748 0.466
Cs 0.906 0.345 0.334
Cs 0.791 0.753 0.086
Sc 0.076 0.235 0.928
Ga 0.566 0.330 0.517
Fe 0.971 0.451 0.987
Co 0.979 0.029 0.982
H 0.046 0.875 0.060
H 0.034 0.498 0.066
H 0.532 0.986 0.195
H 0.583 0.482 0.446
H 0.238 0.854 0.618
H 0.124 0.050 0.901
H 0.400 0.571 0.088
H 0.562 0.280 0.414
H 0.573 0.914 0.850
H 0.899 0.182 0.908
H 0.904 0.405 0.905
H 0.839 0.006 0.061
H 0.880 0.076 0.386
H 0.768 0.733 0.596
H 0.014 0.290 0.088
H 0.024 0.060 0.083
H 0.423 0.325 0.608
H 0.252 0.737 0.374
H 0.121 0.313 0.741
H 0.122 0.413 0.913
H 0.274 0.160 0.981
H 0.500 0.465 0.800
H 0.702 0.236 0.599
H 0.947 0.607 0.887
H 0.934 0.992 0.888
H 0.825 0.481 0.069
H 0.884 0.587 0.365
H 0.222 0.237 0.380
Cs has 5 to 9 H at 2.81–3.56 Å (uncounted ones from 3.45); Sc has 8 H at 1.96–2.18 Å; Ga has 4 H at 1.58–1.59 Å; Fe has 6 H at 1.58–1.63 Å; Co has 6 H at 1.52–1.57 Å.
By those neighbours, the Cs polyhedra share corners, edges and faces with one another and form a three-dimensional network; no two Sc share an anion; no two Ga share an anion; no two Fe share an anion; no two Co share an anion. All the bonds between cations and anions together form a three-dimensional network.

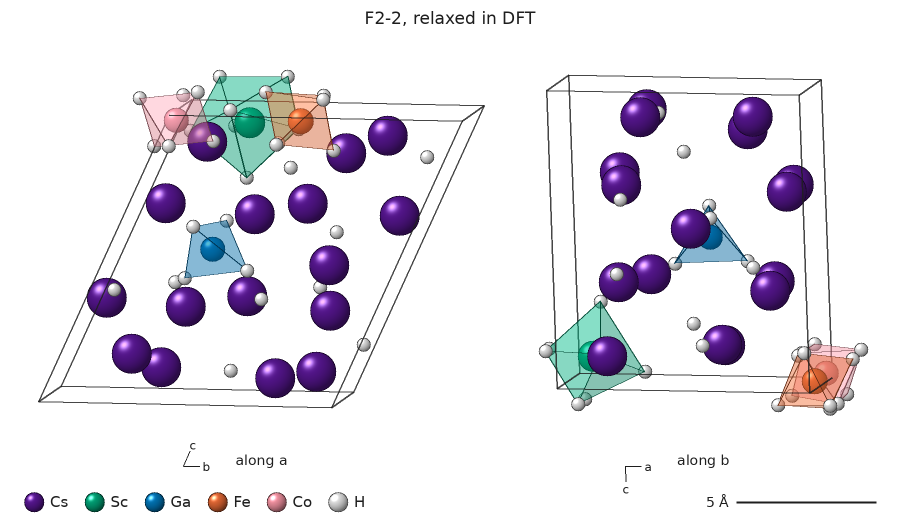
F2-2, relaxed in DFT, seen along a (left) and along b (right), with its conventional cell outlined. Polyhedra are drawn round Sc, Ga, Fe and Co, and the bonds of Cs are left out.

Volume 23.35 Å³/atom. Energy +1.4 meV/atom above DFT's lowest, where the learned potential had +1.0 above its own lowest of these.
On the final k-mesh, 3×3×3, the largest force is 0.040 eV/Å.
The gap is 1.52 eV, and direct.
The valence top lies at k = (0.333, 0.000, 0.333) in the calculated cell's axes in the down spin, and is 94% Fe d. Its inverse masses along x, y and z are 0.01, 0.04 and 0.01 per electron mass.
The conduction bottom lies at k = (0.333, 0.000, 0.333) in the calculated cell's axes in the down spin, and is 90% Fe d. Its inverse masses along x, y and z are 0.07, 0.01 and 0.03 per electron mass.
The net moment's size is 1.00 μB for the 48 atoms, with Fe 1.11 in the atoms' spheres.
The relaxation and the bands in r²SCAN+rVV10 took 189.35 CPU core-hours.
The density of states per eV and atom, smeared by 0.1 eV, against the energy in eV from the valence top. An orbital's share counts only what lies in the atoms' spheres. Energies with no states are left out. Columns: total, H s, Sc d, Fe d, Co d, Cs d, up, down.
-8.0: 0.02 0.00 0.00 0.00 0.00 0.00 0.01 0.01
-7.8: 0.14 0.02 0.00 0.00 0.00 0.00 0.07 0.07
-7.6: 0.06 0.01 0.00 0.00 0.00 0.00 0.03 0.03
-6.0: 0.10 0.02 0.00 0.00 0.00 0.00 0.06 0.05
-5.8: 0.10 0.02 0.00 0.00 0.00 0.00 0.04 0.05
-5.6: 0.06 0.01 0.00 0.00 0.00 0.00 0.04 0.02
-5.4: 0.14 0.04 0.00 0.00 0.00 0.00 0.06 0.08
-5.2: 0.01 0.00 0.00 0.00 0.00 0.00 0.00 0.01
-3.8: 0.08 0.02 0.00 0.01 0.00 0.00 0.06 0.02
-3.6: 0.57 0.15 0.00 0.06 0.02 0.00 0.31 0.26
-3.4: 0.59 0.16 0.00 0.04 0.06 0.00 0.28 0.31
-3.2: 0.39 0.10 0.00 0.03 0.06 0.00 0.17 0.22
-3.0: 0.03 0.01 0.00 0.00 0.00 0.00 0.01 0.02
-2.6: 0.12 0.03 0.00 0.00 0.00 0.00 0.06 0.06
-2.4: 0.44 0.12 0.00 0.02 0.01 0.01 0.23 0.21
-2.2: 0.40 0.11 0.01 0.03 0.01 0.01 0.22 0.19
-2.0: 0.39 0.10 0.02 0.04 0.00 0.01 0.20 0.19
-1.8: 0.20 0.05 0.01 0.03 0.00 0.00 0.12 0.08
-1.6: 0.03 0.01 0.00 0.00 0.00 0.00 0.02 0.02
-1.4: 0.18 0.04 0.00 0.00 0.00 0.01 0.09 0.09
-1.2: 0.45 0.11 0.00 0.00 0.00 0.02 0.23 0.23
-1.0: 0.71 0.16 0.00 0.04 0.01 0.02 0.38 0.33
-0.8: 0.75 0.12 0.00 0.10 0.12 0.01 0.43 0.32
-0.6: 0.53 0.07 0.00 0.03 0.19 0.01 0.28 0.25
-0.4: 0.26 0.01 0.00 0.00 0.19 0.00 0.13 0.13
-0.2: 0.08 0.00 0.00 0.05 0.01 0.00 0.00 0.07
0.0: 0.13 0.00 0.00 0.10 0.00 0.00 0.00 0.13
0.2: 0.01 0.00 0.00 0.01 0.00 0.00 0.00 0.01
1.4: 0.04 0.00 0.00 0.02 0.00 0.00 0.00 0.04
1.6: 0.07 0.00 0.00 0.05 0.00 0.00 0.00 0.07
2.0: 0.06 0.00 0.01 0.01 0.00 0.00 0.05 0.01
2.2: 0.25 0.01 0.03 0.04 0.02 0.02 0.14 0.11
2.4: 0.22 0.00 0.03 0.02 0.03 0.02 0.11 0.11
2.6: 0.38 0.01 0.05 0.03 0.04 0.03 0.19 0.19
2.8: 0.42 0.01 0.04 0.02 0.02 0.04 0.19 0.23
3.0: 0.39 0.01 0.02 0.01 0.01 0.05 0.19 0.20
3.2: 0.38 0.00 0.02 0.01 0.01 0.06 0.19 0.19
3.4: 0.52 0.01 0.04 0.01 0.01 0.09 0.26 0.26
3.6: 0.60 0.01 0.05 0.01 0.00 0.11 0.30 0.30
3.8: 0.64 0.01 0.05 0.00 0.00 0.13 0.32 0.32
4.0: 0.64 0.01 0.04 0.00 0.00 0.14 0.32 0.32
4.2: 0.67 0.01 0.03 0.00 0.00 0.15 0.33 0.33
4.4: 0.70 0.01 0.03 0.00 0.00 0.17 0.35 0.35
4.6: 0.64 0.01 0.02 0.00 0.00 0.16 0.32 0.32
4.8: 0.65 0.01 0.02 0.00 0.00 0.16 0.33 0.32
5.0: 0.67 0.01 0.02 0.01 0.00 0.18 0.34 0.33
5.2: 0.68 0.01 0.02 0.01 0.00 0.18 0.34 0.34
5.4: 0.67 0.01 0.01 0.01 0.00 0.18 0.33 0.34
5.6: 0.68 0.01 0.01 0.01 0.00 0.19 0.34 0.34
5.8: 0.62 0.01 0.01 0.00 0.00 0.18 0.31 0.31

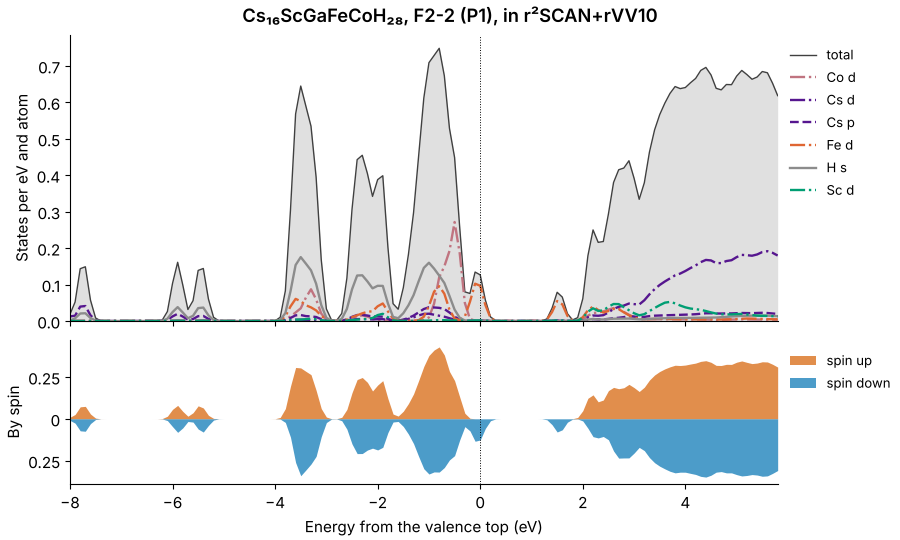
Density of states of F2-2, smeared by 0.1 eV. The gap on the k-mesh is 1.52 eV. The valence top has most weight on Fe d, and the conduction bottom on Fe d. No bands along a path were calculated for this cell of 48 atoms.

F3-1, one ordering of polymorph F3, has 48 atoms in the cell that was calculated.
Its relaxation, from the learned potential's structure, with the volume in Å³/atom, the pressure in GPa, the largest force in eV/Å and the energy in meV/atom above the last step's:
22.294 +0.01 0.142 +0.58
22.743 -0.19 0.142 +0.74
22.369 -0.04 0.090 +0.15
22.314 +0.01 0.152 +0.19
22.290 +0.01 0.042 +0.08
22.320 -0.01 0.087 +0.06
22.341 +0.01 0.048 +0.03
22.423 -0.09 0.033 +0.02
22.346 -0.04 0.020 0.00
Relaxed:
P1; a 10.343, b 10.400, c 11.738, α 64.0, β 81.0, γ 70.9
Cs 0.156 0.746 0.885
Cs 0.827 0.519 0.855
Cs 0.338 0.591 0.644
Cs 0.148 0.250 0.656
Cs 0.521 0.332 0.445
Cs 0.971 0.815 0.352
Cs 0.198 0.445 0.233
Cs 0.240 0.233 0.984
Cs 0.658 0.226 0.873
Cs 0.455 0.908 0.860
Cs 0.886 0.068 0.622
Cs 0.604 0.832 0.583
Cs 0.339 0.791 0.207
Cs 0.558 0.104 0.223
Cs 0.890 0.252 0.203
Cs 0.795 0.766 0.068
Sc 0.244 0.019 0.449
Ga 0.764 0.527 0.484
Fe 0.510 0.504 0.029
Co 0.010 0.017 0.010
H 0.822 0.410 0.423
H 0.875 0.524 0.565
H 0.973 0.191 0.936
H 0.050 0.841 0.088
H 0.868 0.031 0.083
H 0.712 0.692 0.378
H 0.604 0.597 0.037
H 0.414 0.260 0.722
H 0.116 0.893 0.501
H 0.946 0.007 0.902
H 0.490 0.424 0.179
H 0.755 0.844 0.783
H 0.019 0.501 0.025
H 0.229 0.542 0.443
H 0.240 0.116 0.261
H 0.277 0.930 0.637
H 0.644 0.369 0.033
H 0.382 0.635 0.041
H 0.522 0.586 0.872
H 0.087 0.193 0.442
H 0.072 0.027 0.117
H 0.398 0.854 0.428
H 0.371 0.129 0.450
H 0.416 0.409 0.020
H 0.153 0.003 0.941
H 0.640 0.487 0.578
H 0.518 0.990 0.048
H 0.745 0.056 0.426
Cs has 6 to 9 H at 2.80–3.51 Å (uncounted ones from 3.51); Sc has 6 H at 1.98–2.03 Å; Ga has 4 H at 1.58–1.60 Å; Fe has 6 H at 1.59–1.67 Å; Co has 6 H at 1.55–1.58 Å.
By those neighbours, the Cs polyhedra share corners, edges and faces with one another and form a three-dimensional network; no two Sc share an anion; no two Ga share an anion; no two Fe share an anion; no two Co share an anion. All the bonds between cations and anions together form a three-dimensional network.

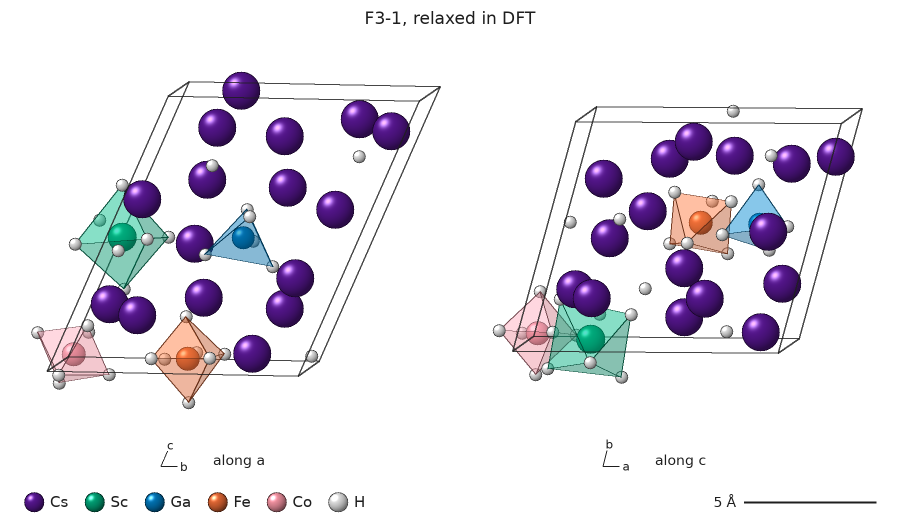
F3-1, relaxed in DFT, seen along a (left) and along c (right), with its conventional cell outlined. Polyhedra are drawn round Sc, Ga, Fe and Co, and the bonds of Cs are left out.

Volume 22.35 Å³/atom. Energy +3.9 meV/atom above DFT's lowest, where the learned potential had +1.8 above its own lowest of these.
On the final k-mesh, 3×3×2, the largest force is 0.020 eV/Å.
The gap is 1.06 eV, and direct to within 0.005 eV.
The valence top lies at k = (0.333, 0.333, 0.000) in the calculated cell's axes in the down spin, and is 96% Fe d. Its inverse masses along x, y and z are 0.01, 0.02 and 0.01 per electron mass.
The conduction bottom lies at k = (-0.333, 0.333, 0.000) in the calculated cell's axes in the down spin, and is 45% Sc d, 21% Cs d, 15% Cs s, 8% Cs p and 6% Fe d. Its inverse masses along x, y and z are 0.28, 0.24 and 0.27 per electron mass.
The net moment's size is 1.00 μB for the 48 atoms, with Fe 1.12 in the atoms' spheres.
The relaxation and the bands in r²SCAN+rVV10 took 195.5 CPU core-hours.
The density of states per eV and atom, smeared by 0.1 eV, against the energy in eV from the valence top. An orbital's share counts only what lies in the atoms' spheres. Energies with no states are left out. Columns: total, H s, Sc d, Fe d, Co d, Ga s, Cs d, up, down.
-5.8: 0.10 0.02 0.00 0.00 0.00 0.00 0.00 0.05 0.05
-5.6: 0.18 0.04 0.00 0.00 0.00 0.00 0.00 0.11 0.07
-5.4: 0.12 0.03 0.00 0.00 0.00 0.00 0.00 0.05 0.08
-5.2: 0.04 0.01 0.00 0.00 0.00 0.00 0.00 0.02 0.02
-5.0: 0.41 0.12 0.00 0.00 0.00 0.00 0.00 0.21 0.21
-4.8: 0.19 0.05 0.00 0.00 0.00 0.00 0.00 0.10 0.10
-4.6: 0.17 0.04 0.00 0.00 0.00 0.00 0.00 0.08 0.08
-4.4: 0.03 0.01 0.00 0.00 0.00 0.00 0.00 0.01 0.01
-3.6: 0.04 0.01 0.00 0.01 0.00 0.00 0.00 0.03 0.01
-3.4: 0.54 0.14 0.02 0.07 0.09 0.00 0.01 0.33 0.21
-3.2: 0.55 0.14 0.02 0.07 0.07 0.00 0.01 0.23 0.32
-3.0: 0.41 0.11 0.01 0.02 0.00 0.00 0.01 0.18 0.23
-2.8: 0.51 0.14 0.01 0.00 0.00 0.00 0.01 0.25 0.26
-2.6: 0.67 0.19 0.00 0.01 0.00 0.00 0.01 0.34 0.33
-2.4: 0.49 0.13 0.00 0.01 0.00 0.00 0.01 0.25 0.24
-2.2: 0.36 0.09 0.00 0.02 0.00 0.00 0.01 0.19 0.18
-2.0: 0.60 0.14 0.00 0.06 0.00 0.00 0.02 0.34 0.26
-1.8: 0.26 0.07 0.00 0.01 0.00 0.00 0.01 0.14 0.13
-1.6: 0.03 0.01 0.00 0.00 0.00 0.00 0.00 0.02 0.02
-1.0: 0.03 0.00 0.00 0.02 0.01 0.00 0.00 0.02 0.00
-0.8: 0.52 0.00 0.00 0.14 0.30 0.00 0.00 0.34 0.18
-0.6: 0.28 0.00 0.00 0.02 0.21 0.00 0.00 0.15 0.13
-0.2: 0.03 0.00 0.00 0.02 0.00 0.00 0.00 0.00 0.03
0.0: 0.17 0.00 0.00 0.13 0.00 0.00 0.00 0.00 0.17
0.2: 0.02 0.00 0.00 0.01 0.00 0.00 0.00 0.00 0.02
1.0: 0.11 0.00 0.02 0.00 0.00 0.00 0.01 0.05 0.06
1.2: 0.43 0.00 0.13 0.01 0.00 0.00 0.03 0.21 0.22
1.4: 0.35 0.00 0.09 0.04 0.00 0.00 0.02 0.14 0.20
1.6: 0.18 0.00 0.01 0.02 0.00 0.00 0.02 0.09 0.09
1.8: 0.39 0.01 0.01 0.02 0.01 0.01 0.05 0.21 0.18
2.0: 0.50 0.01 0.01 0.03 0.03 0.02 0.06 0.26 0.24
2.2: 0.51 0.01 0.01 0.02 0.04 0.02 0.07 0.25 0.26
2.4: 0.44 0.01 0.01 0.02 0.02 0.01 0.07 0.21 0.23
2.6: 0.45 0.01 0.02 0.02 0.01 0.01 0.08 0.22 0.23
2.8: 0.51 0.01 0.03 0.01 0.00 0.00 0.11 0.25 0.26
3.0: 0.61 0.01 0.03 0.01 0.00 0.00 0.14 0.30 0.31
3.2: 0.71 0.01 0.03 0.01 0.00 0.00 0.17 0.35 0.35
3.4: 0.70 0.01 0.03 0.01 0.00 0.00 0.18 0.35 0.35
3.6: 0.66 0.01 0.02 0.01 0.00 0.00 0.18 0.33 0.33
3.8: 0.71 0.01 0.02 0.01 0.00 0.00 0.19 0.35 0.35
4.0: 0.68 0.01 0.01 0.01 0.00 0.01 0.18 0.34 0.34
4.2: 0.69 0.01 0.01 0.01 0.00 0.01 0.19 0.34 0.34
4.4: 0.61 0.01 0.01 0.01 0.00 0.01 0.17 0.31 0.31
4.6: 0.62 0.01 0.01 0.01 0.00 0.01 0.18 0.31 0.31
4.8: 0.66 0.01 0.01 0.01 0.01 0.02 0.19 0.33 0.33
5.0: 0.64 0.02 0.01 0.01 0.01 0.02 0.18 0.32 0.32
5.2: 0.65 0.02 0.02 0.01 0.01 0.04 0.19 0.32 0.33
5.4: 0.67 0.02 0.01 0.01 0.01 0.04 0.20 0.33 0.33

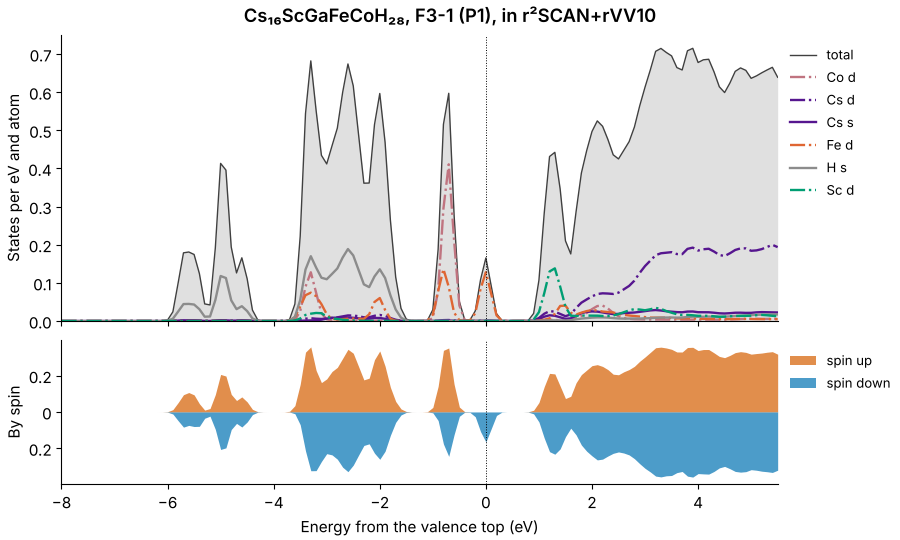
Density of states of F3-1, smeared by 0.1 eV. The gap on the k-mesh is 1.06 eV. The valence top has most weight on Fe d, and the conduction bottom on Sc d. No bands along a path were calculated for this cell of 48 atoms.
